# The vibrations under pressure: Si4SnPbO12, polymorph F1

The nominal charges in Si4SnPbO12 are Si +4, Sn +4, Pb +4 and O -2.

The state of this polymorph that was run is F1-1.

The modes are from r²SCAN+rVV10, in our DFT code.

Pressure shortens bonds and usually raises their frequencies, and a mode that falls instead may point to a coming distortion. The elastic constants and the atoms' shifts under strain, from strained cells, gave the cell and the atoms for a small pressure of each sign. Each of those cells then had its force constants calculated as the relaxed one had, by displacements of 0.015 Å in r²SCAN+rVV10, in our DFT code.

## The squeezed cell

Its vectors, as rows in Å, are:

```
 4.6565   0.0000   0.0000
-2.3282   4.0326   0.0000
 0.0000   0.0000   8.8395
```

It returned this stress in GPa, positive in tension:

```
-2.9982   0.0000   0.0000
 0.0000  -2.9982   0.0000
 0.0000   0.0000  -2.9936
```

So its pressure is +2.9968 GPa from the relaxed cell's -0.0001, at a volume -1.20% from it. The largest force left on an atom is 2.9 meV/Å. Its displaced cells returned these forces in eV/Å, with the shifts in Å:

```
at rest
O1 0.00059 0.00102 -0.00079
O2 0.00059 -0.00102 -0.00079
O3 -0.00118 0.00000 -0.00079
O4 -0.00241 0.00000 -0.00164
O5 0.00121 0.00209 -0.00164
O6 0.00121 -0.00209 -0.00164
O7 -0.00059 -0.00102 0.00079
O8 -0.00059 0.00102 0.00079
O9 0.00118 0.00000 0.00079
O10 0.00241 0.00000 0.00164
O11 -0.00121 -0.00209 0.00164
O12 -0.00121 0.00209 0.00164
Si1 0.00000 0.00000 -0.00017
Si2 0.00000 0.00000 0.00017
Si3 0.00000 0.00000 -0.00017
Si4 0.00000 0.00000 0.00017
Sn1 0.00000 0.00000 0.00000
Pb1 0.00000 0.00000 0.00000

O1 moved by 0.01500 0.00000 0.00000
O1 -0.32363 0.01946 0.07257
O2 0.08790 -0.00393 -0.00773
O3 0.05070 -0.01757 0.00779
O4 -0.00252 0.00217 -0.00413
O5 -0.00009 0.00142 -0.00262
O6 0.00330 -0.00598 -0.00611
O7 -0.00139 0.00148 0.00528
O8 0.00834 -0.00098 -0.01184
O9 0.00123 -0.00308 0.00376
O10 0.00688 -0.01351 -0.01248
O11 0.00522 0.01979 -0.03387
O12 0.02447 0.00202 0.03231
Si1 0.06583 -0.00632 -0.03723
Si2 0.00282 0.00409 0.00526
Si3 0.04896 -0.00958 0.01044
Si4 -0.00513 -0.00103 0.00350
Sn1 0.02548 0.01947 -0.02762
Pb1 0.00163 -0.00791 0.00271

O1 moved by -0.01500 0.00000 0.00000
O1 0.31613 -0.01833 -0.06520
O2 -0.08666 0.00350 0.00614
O3 -0.05243 0.01624 -0.00937
O4 -0.00237 -0.00217 0.00079
O5 0.00252 0.00276 -0.00068
O6 -0.00090 0.00180 0.00279
O7 0.00010 -0.00358 -0.00377
O8 -0.00954 0.00304 0.01359
O9 0.00104 0.00312 -0.00220
O10 -0.00221 0.01354 0.01568
O11 -0.00803 -0.02408 0.03721
O12 -0.02712 0.00217 -0.02971
Si1 -0.05618 0.00559 0.02971
Si2 -0.00283 -0.00413 -0.00489
Si3 -0.04969 0.01229 -0.01256
Si4 0.00514 0.00104 -0.00314
Sn1 -0.02535 -0.02074 0.02833
Pb1 -0.00163 0.00795 -0.00274

O1 moved by 0.00000 0.00000 0.01500
O1 0.06902 0.11954 -0.32039
O2 -0.00640 -0.00715 -0.02567
O3 -0.00299 -0.00912 -0.02567
O4 0.00304 -0.00086 0.01670
O5 0.00079 0.00137 0.00995
O6 -0.00226 0.00221 0.01670
O7 0.00405 0.00702 0.02828
O8 -0.01347 0.00497 0.02131
O9 0.01103 -0.00918 0.02131
O10 -0.01502 0.02327 0.01715
O11 -0.03602 -0.06240 0.07873
O12 0.02766 -0.00138 0.01715
Si1 -0.03562 -0.00387 0.09466
Si2 0.00047 0.00096 -0.02952
Si3 0.01446 -0.03278 0.09466
Si4 0.00060 0.00088 -0.02952
Sn1 -0.02348 -0.04068 0.04945
Pb1 0.00414 0.00718 -0.03528

O1 moved by 0.00000 0.00000 -0.01500
O1 -0.06862 -0.11886 0.32319
O2 0.00746 0.00467 0.02396
O3 0.00031 0.00879 0.02396
O4 -0.00795 0.00088 -0.02001
O5 0.00162 0.00280 -0.01318
O6 0.00474 -0.00645 -0.02001
O7 -0.00501 -0.00867 -0.02623
O8 0.01196 -0.00282 -0.01938
O9 -0.00843 0.00895 -0.01938
O10 0.02039 -0.02381 -0.01400
O11 0.03461 0.05995 -0.07749
O12 -0.03082 0.00576 -0.01400
Si1 0.04029 0.00354 -0.09743
Si2 -0.00050 -0.00092 0.02983
Si3 -0.01707 0.03666 -0.09743
Si4 -0.00055 -0.00090 0.02983
Sn1 0.02175 0.03767 -0.04720
Pb1 -0.00418 -0.00724 0.03497

O4 moved by -0.00750 0.01299 0.00000
O1 0.00251 0.00456 -0.00431
O2 -0.00123 -0.00266 -0.00283
O3 0.00006 -0.00079 -0.00121
O4 0.13374 -0.32126 0.06982
O5 -0.04627 0.09212 -0.01089
O6 0.00048 0.05318 0.00687
O7 -0.01450 0.02058 0.02968
O8 0.00885 0.01029 -0.01072
O9 -0.02099 -0.00538 -0.03451
O10 0.00222 -0.00166 0.00627
O11 -0.00309 0.00209 -0.00519
O12 0.00047 0.00326 0.00330
Si1 0.00306 -0.00447 0.00160
Si2 -0.01020 0.06176 0.02255
Si3 -0.00422 0.00249 0.00294
Si4 -0.03202 0.07357 -0.04884
Sn1 0.00593 0.00578 0.00249
Pb1 -0.02478 0.00656 -0.02704

O4 moved by 0.00750 -0.01299 0.00000
O1 -0.00133 -0.00251 0.00269
O2 0.00245 0.00057 0.00117
O3 -0.00241 0.00080 -0.00039
O4 -0.13295 0.31409 -0.06270
O5 0.04718 -0.08873 0.00768
O6 0.00271 -0.05601 -0.01007
O7 0.01347 -0.02285 -0.02879
O8 -0.01003 -0.00844 0.01233
O9 0.02362 0.00508 0.03610
O10 0.00272 0.00161 -0.00302
O11 0.00067 -0.00629 0.00856
O12 -0.00285 0.00085 -0.00008
Si1 -0.00309 0.00442 -0.00192
Si2 0.00795 -0.06409 -0.02456
Si3 0.00427 -0.00242 -0.00325
Si4 0.02806 -0.06430 0.04121
Sn1 -0.00597 -0.00582 -0.00251
Pb1 0.02554 -0.00597 0.02755

O4 moved by 0.00000 0.00000 0.01500
O1 -0.00187 -0.00554 0.01761
O2 -0.00187 0.00554 0.01761
O3 0.00076 0.00000 0.01081
O4 -0.13362 0.00000 -0.30906
O5 0.01000 -0.00363 -0.02783
O6 0.01000 0.00363 -0.02783
O7 -0.01454 0.02633 0.01627
O8 -0.01454 -0.02633 0.01627
O9 0.07129 0.00000 0.07786
O10 -0.00711 0.00000 0.02227
O11 0.00048 -0.00921 0.01635
O12 0.00048 0.00921 0.01635
Si1 -0.00085 0.00318 -0.02659
Si2 0.02265 0.03014 0.09929
Si3 -0.00085 -0.00318 -0.02659
Si4 0.02265 -0.03014 0.09929
Sn1 -0.00690 0.00000 -0.03635
Pb1 0.04385 0.00000 0.04428

O4 moved by 0.00000 0.00000 -0.01500
O1 0.00305 0.00759 -0.01910
O2 0.00305 -0.00759 -0.01910
O3 -0.00313 0.00000 -0.01233
O4 0.13117 0.00000 0.31166
O5 -0.00694 0.00801 0.02425
O6 -0.00694 -0.00801 0.02425
O7 0.01364 -0.02903 -0.01488
O8 0.01364 0.02903 -0.01488
O9 -0.07091 0.00000 -0.07836
O10 0.01148 0.00000 -0.01869
O11 -0.00290 0.00472 -0.01271
O12 -0.00290 -0.00472 -0.01271
Si1 0.00085 -0.00308 0.02609
Si2 -0.02480 -0.03497 -0.10162
Si3 0.00085 0.00308 0.02609
Si4 -0.02480 0.03497 -0.10162
Sn1 0.00689 0.00000 0.03594
Pb1 -0.04129 0.00000 -0.04228

Si1 moved by 0.00699 0.00000 0.01327
O1 -0.00011 -0.00634 0.06612
O2 0.03558 0.03602 0.09360
O3 0.03841 -0.02831 0.09635
O4 -0.00624 0.00129 -0.02542
O5 0.00031 0.00476 -0.02356
O6 0.00593 -0.00792 -0.02609
O7 0.00523 0.00659 -0.02524
O8 -0.00010 -0.00561 -0.02521
O9 -0.00550 -0.00137 -0.02595
O10 0.03836 0.03784 0.09975
O11 0.04501 -0.04095 0.09580
O12 -0.00669 0.00771 0.07242
Si1 -0.22345 -0.00069 -0.41158
Si2 -0.00115 0.00003 0.04860
Si3 0.05289 -0.00241 -0.19059
Si4 0.00152 0.00017 0.05149
Sn1 0.01107 0.01354 0.06707
Pb1 0.00892 -0.01436 0.06245

Si1 moved by -0.00699 0.00000 -0.01327
O1 0.00215 0.00824 -0.06849
O2 -0.03080 -0.03233 -0.09108
O3 -0.03809 0.02306 -0.09431
O4 0.00125 -0.00128 0.02198
O5 0.00222 -0.00046 0.02013
O6 -0.00350 0.00361 0.02265
O7 -0.00638 -0.00869 0.02682
O8 -0.00119 0.00770 0.02677
O9 0.00794 0.00138 0.02755
O10 -0.03590 -0.04346 -0.10016
O11 -0.05177 0.04315 -0.09722
O12 0.00322 -0.00368 -0.06805
Si1 0.22402 -0.00071 0.41187
Si2 0.00117 0.00003 -0.04811
Si3 -0.05286 0.00280 0.19022
Si4 -0.00154 -0.00019 -0.05098
Sn1 -0.01074 -0.01355 -0.06706
Pb1 -0.00921 0.01437 -0.06252

Sn1 moved by 0.00699 0.00000 0.01327
O1 -0.01197 -0.03212 0.03136
O2 -0.01197 0.03212 0.03136
O3 0.07207 0.00000 0.06024
O4 -0.01241 0.00000 -0.03682
O5 0.00440 0.00213 -0.03206
O6 0.00440 -0.00213 -0.03206
O7 -0.01384 -0.03488 0.03306
O8 -0.01384 0.03488 0.03306
O9 0.08331 0.00000 0.06751
O10 -0.00752 0.00000 -0.03356
O11 0.00194 -0.00198 -0.02868
O12 0.00194 0.00198 -0.02868
Si1 0.01068 -0.01345 0.06697
Si2 0.01113 -0.01363 0.06716
Si3 0.01068 0.01345 0.06697
Si4 0.01113 0.01363 0.06716
Sn1 -0.14107 0.00000 -0.42465
Pb1 0.00095 0.00000 0.09168

Pb1 moved by 0.00699 0.00000 0.01327
O1 0.00377 0.00142 -0.02991
O2 0.00377 -0.00142 -0.02991
O3 -0.01166 0.00000 -0.03573
O4 0.06587 0.00000 0.05424
O5 -0.01418 -0.03065 0.02659
O6 -0.01418 0.03065 0.02659
O7 0.00257 -0.00046 -0.02836
O8 0.00257 0.00046 -0.02836
O9 -0.00926 0.00000 -0.03418
O10 0.07779 0.00000 0.06208
O11 -0.01733 -0.03560 0.03015
O12 -0.01733 0.03560 0.03015
Si1 0.00928 0.01452 0.06220
Si2 0.00885 0.01420 0.06276
Si3 0.00928 -0.01452 0.06220
Si4 0.00885 -0.01420 0.06276
Sn1 0.00095 0.00000 0.09168
Pb1 -0.10961 0.00000 -0.38492
```

## The stretched cell

Its vectors, as rows in Å, are:

```
 4.6876   0.0000   0.0000
-2.3438   4.0596   0.0000
 0.0000   0.0000   8.9343
```

It returned this stress in GPa, positive in tension:

```
2.8244  0.0000  0.0000
0.0000  2.8244  0.0000
0.0000  0.0000  2.8299
```

So its pressure is -2.8261 GPa from the relaxed cell's -0.0001, at a volume +1.20% from it. The largest force left on an atom is 2.8 meV/Å. Its displaced cells returned these forces in eV/Å, with the shifts in Å:

```
at rest
O1 0.00060 0.00104 -0.00079
O2 0.00060 -0.00104 -0.00079
O3 -0.00120 0.00000 -0.00079
O4 -0.00230 0.00000 -0.00158
O5 0.00115 0.00199 -0.00158
O6 0.00115 -0.00199 -0.00158
O7 -0.00060 -0.00104 0.00079
O8 -0.00060 0.00104 0.00079
O9 0.00120 0.00000 0.00079
O10 0.00230 0.00000 0.00158
O11 -0.00115 -0.00199 0.00158
O12 -0.00115 0.00199 0.00158
Si1 0.00000 0.00000 -0.00020
Si2 0.00000 0.00000 0.00020
Si3 0.00000 0.00000 -0.00020
Si4 0.00000 0.00000 0.00020
Sn1 0.00000 0.00000 0.00000
Pb1 0.00000 0.00000 0.00000

O1 moved by 0.01500 0.00000 0.00000
O1 -0.30608 0.02009 0.06540
O2 0.08472 -0.00398 -0.00774
O3 0.04860 -0.01690 0.00769
O4 -0.00241 0.00208 -0.00400
O5 -0.00012 0.00133 -0.00245
O6 0.00320 -0.00574 -0.00600
O7 -0.00141 0.00116 0.00479
O8 0.00785 -0.00088 -0.01118
O9 0.00130 -0.00284 0.00354
O10 0.00681 -0.01321 -0.01213
O11 0.00517 0.01948 -0.03304
O12 0.02395 0.00195 0.03160
Si1 0.05878 -0.00588 -0.03172
Si2 0.00263 0.00394 0.00519
Si3 0.04642 -0.00621 0.00725
Si4 -0.00490 -0.00097 0.00350
Sn1 0.02401 0.01436 -0.02329
Pb1 0.00150 -0.00777 0.00260

O1 moved by -0.01500 0.00000 0.00000
O1 0.29914 -0.01896 -0.05851
O2 -0.08346 0.00346 0.00616
O3 -0.05038 0.01561 -0.00926
O4 -0.00225 -0.00208 0.00079
O5 0.00242 0.00267 -0.00072
O6 -0.00088 0.00174 0.00280
O7 0.00012 -0.00329 -0.00326
O8 -0.00905 0.00297 0.01292
O9 0.00100 0.00289 -0.00200
O10 -0.00237 0.01322 0.01520
O11 -0.00785 -0.02356 0.03626
O12 -0.02649 0.00206 -0.02910
Si1 -0.04960 0.00519 0.02457
Si2 -0.00263 -0.00398 -0.00477
Si3 -0.04717 0.00881 -0.00935
Si4 0.00491 0.00098 -0.00308
Sn1 -0.02396 -0.01554 0.02396
Pb1 -0.00150 0.00782 -0.00263

O1 moved by 0.00000 0.00000 0.01500
O1 0.06209 0.10755 -0.30188
O2 -0.00642 -0.00702 -0.02472
O3 -0.00287 -0.00907 -0.02472
O4 0.00289 -0.00085 0.01598
O5 0.00087 0.00151 0.00930
O6 -0.00218 0.00208 0.01598
O7 0.00353 0.00612 0.02641
O8 -0.01279 0.00483 0.02044
O9 0.01058 -0.00866 0.02044
O10 -0.01482 0.02263 0.01633
O11 -0.03508 -0.06077 0.07680
O12 0.02701 -0.00151 0.01633
Si1 -0.03074 -0.00392 0.09016
Si2 0.00034 0.00093 -0.02856
Si3 0.01198 -0.02858 0.09016
Si4 0.00064 0.00076 -0.02856
Sn1 -0.01921 -0.03326 0.04408
Pb1 0.00418 0.00725 -0.03395

O1 moved by 0.00000 0.00000 -0.01500
O1 -0.06169 -0.10685 0.30460
O2 0.00748 0.00453 0.02302
O3 0.00018 0.00874 0.02302
O4 -0.00759 0.00088 -0.01917
O5 0.00143 0.00247 -0.01241
O6 0.00456 -0.00613 -0.01917
O7 -0.00452 -0.00784 -0.02440
O8 0.01130 -0.00267 -0.01854
O9 -0.00796 0.00846 -0.01854
O10 0.01995 -0.02316 -0.01327
O11 0.03374 0.05843 -0.07558
O12 -0.03003 0.00570 -0.01327
Si1 0.03522 0.00359 -0.09294
Si2 -0.00038 -0.00090 0.02891
Si3 -0.01450 0.03230 -0.09294
Si4 -0.00059 -0.00078 0.02891
Sn1 0.01762 0.03052 -0.04187
Pb1 -0.00422 -0.00731 0.03364

O4 moved by -0.00750 0.01299 0.00000
O1 0.00243 0.00446 -0.00419
O2 -0.00114 -0.00261 -0.00270
O3 0.00003 -0.00076 -0.00107
O4 0.12517 -0.30637 0.06312
O5 -0.04450 0.08912 -0.01106
O6 0.00105 0.05079 0.00654
O7 -0.01426 0.02003 0.02899
O8 0.00856 0.01016 -0.01033
O9 -0.02058 -0.00527 -0.03361
O10 0.00223 -0.00152 0.00571
O11 -0.00303 0.00161 -0.00446
O12 0.00029 0.00331 0.00332
Si1 0.00294 -0.00428 0.00137
Si2 -0.01169 0.05779 0.01929
Si3 -0.00402 0.00236 0.00265
Si4 -0.02939 0.06749 -0.04331
Sn1 0.00587 0.00565 0.00230
Pb1 -0.01993 0.00803 -0.02256

O4 moved by 0.00750 -0.01299 0.00000
O1 -0.00125 -0.00237 0.00255
O2 0.00237 0.00049 0.00103
O3 -0.00240 0.00077 -0.00052
O4 -0.12439 0.29966 -0.05635
O5 0.04535 -0.08587 0.00799
O6 0.00202 -0.05351 -0.00962
O7 0.01322 -0.02234 -0.02805
O8 -0.00974 -0.00828 0.01194
O9 0.02321 0.00498 0.03519
O10 0.00248 0.00148 -0.00258
O11 0.00072 -0.00562 0.00771
O12 -0.00258 0.00063 -0.00022
Si1 -0.00297 0.00422 -0.00174
Si2 0.00955 -0.06010 -0.02117
Si3 0.00407 -0.00229 -0.00300
Si4 0.02560 -0.05861 0.03613
Sn1 -0.00590 -0.00569 -0.00233
Pb1 0.02065 -0.00755 0.02303

O4 moved by 0.00000 0.00000 0.01500
O1 -0.00180 -0.00543 0.01682
O2 -0.00180 0.00543 0.01682
O3 0.00055 0.00000 0.01010
O4 -0.12043 0.00000 -0.29068
O5 0.00955 -0.00424 -0.02630
O6 0.00955 0.00424 -0.02630
O7 -0.01413 0.02580 0.01551
O8 -0.01413 -0.02580 0.01551
O9 0.06957 0.00000 0.07598
O10 -0.00620 0.00000 0.02011
O11 0.00061 -0.00815 0.01504
O12 0.00061 0.00815 0.01504
Si1 -0.00076 0.00332 -0.02531
Si2 0.02049 0.02559 0.09457
Si3 -0.00076 -0.00332 -0.02531
Si4 0.02049 -0.02559 0.09457
Sn1 -0.00692 0.00000 -0.03525
Pb1 0.03552 0.00000 0.03907

O4 moved by 0.00000 0.00000 -0.01500
O1 0.00299 0.00751 -0.01832
O2 0.00299 -0.00751 -0.01832
O3 -0.00293 0.00000 -0.01160
O4 0.11826 0.00000 0.29327
O5 -0.00661 0.00841 0.02284
O6 -0.00661 -0.00841 0.02284
O7 0.01321 -0.02850 -0.01410
O8 0.01321 0.02850 -0.01410
O9 -0.06908 0.00000 -0.07641
O10 0.01038 0.00000 -0.01671
O11 -0.00293 0.00386 -0.01152
O12 -0.00293 -0.00386 -0.01152
Si1 0.00076 -0.00322 0.02475
Si2 -0.02256 -0.03025 -0.09678
Si3 0.00076 0.00322 0.02475
Si4 -0.02256 0.03025 -0.09678
Sn1 0.00691 0.00000 0.03483
Pb1 -0.03326 0.00000 -0.03712

Si1 moved by 0.00697 0.00000 0.01328
O1 0.00129 -0.00642 0.06460
O2 0.03142 0.03067 0.08840
O3 0.03580 -0.02253 0.09121
O4 -0.00575 0.00124 -0.02419
O5 0.00019 0.00436 -0.02233
O6 0.00555 -0.00737 -0.02497
O7 0.00505 0.00641 -0.02449
O8 -0.00001 -0.00554 -0.02439
O9 -0.00542 -0.00129 -0.02511
O10 0.03606 0.03251 0.09456
O11 0.04091 -0.03600 0.09032
O12 -0.00503 0.00775 0.07062
Si1 -0.20972 -0.00065 -0.39134
Si2 -0.00132 0.00003 0.04671
Si3 0.05026 -0.00252 -0.18612
Si4 0.00169 0.00018 0.04941
Sn1 0.01060 0.01339 0.06624
Pb1 0.00842 -0.01423 0.06088

Si1 moved by -0.00697 0.00000 -0.01328
O1 0.00069 0.00837 -0.06692
O2 -0.02681 -0.02738 -0.08607
O3 -0.03561 0.01760 -0.08930
O4 0.00099 -0.00122 0.02086
O5 0.00223 -0.00025 0.01901
O6 -0.00321 0.00324 0.02165
O7 -0.00620 -0.00855 0.02607
O8 -0.00128 0.00765 0.02594
O9 0.00788 0.00130 0.02668
O10 -0.03371 -0.03781 -0.09492
O11 -0.04734 0.03801 -0.09164
O12 0.00170 -0.00387 -0.06641
Si1 0.21028 -0.00066 0.39154
Si2 0.00135 0.00003 -0.04615
Si3 -0.05023 0.00287 0.18569
Si4 -0.00172 -0.00020 -0.04883
Sn1 -0.01028 -0.01339 -0.06619
Pb1 -0.00870 0.01426 -0.06100

Sn1 moved by 0.00697 0.00000 0.01328
O1 -0.00886 -0.02790 0.02860
O2 -0.00886 0.02790 0.02860
O3 0.05990 0.00000 0.05176
O4 -0.01190 0.00000 -0.03582
O5 0.00414 0.00183 -0.03106
O6 0.00414 -0.00183 -0.03106
O7 -0.01069 -0.03069 0.03039
O8 -0.01069 0.03069 0.03039
O9 0.07036 0.00000 0.05863
O10 -0.00723 0.00000 -0.03265
O11 0.00178 -0.00211 -0.02777
O12 0.00178 0.00211 -0.02777
Si1 0.01023 -0.01329 0.06606
Si2 0.01066 -0.01349 0.06636
Si3 0.01023 0.01329 0.06606
Si4 0.01066 0.01349 0.06636
Sn1 -0.12680 0.00000 -0.39481
Pb1 0.00116 0.00000 0.08772

Pb1 moved by 0.00697 0.00000 0.01328
O1 0.00362 0.00135 -0.02876
O2 0.00362 -0.00135 -0.02876
O3 -0.01142 0.00000 -0.03461
O4 0.05384 0.00000 0.04606
O5 -0.01084 -0.02623 0.02398
O6 -0.01084 0.02623 0.02398
O7 0.00241 -0.00057 -0.02719
O8 0.00241 0.00057 -0.02719
O9 -0.00899 0.00000 -0.03306
O10 0.06476 0.00000 0.05341
O11 -0.01383 -0.03099 0.02749
O12 -0.01383 0.03099 0.02749
Si1 0.00876 0.01441 0.06066
Si2 0.00835 0.01409 0.06121
Si3 0.00876 -0.01441 0.06066
Si4 0.00835 -0.01409 0.06121
Sn1 0.00116 0.00000 0.08772
Pb1 -0.09629 0.00000 -0.35429
```

## The modes' shifts

Each relaxed mode's eigenvector was applied to the two cells' dynamical matrices, which gives its frequency in each to first order and keeps the modes paired. The bulk modulus from the two cells is 5.8229/0.02400 = 242.6 GPa. For the highest mode the slope is (937.93 − 912.71)/5.8229 = 4.33 cm⁻¹ per GPa, and its Grüneisen parameter, the modulus times the slope over the frequency, is 242.6 × 4.33/925.3 = 1.14. An error bar is half the difference between the slopes from squeezing and from stretching, so it holds both the noise and the curvature.

| cm⁻¹ | Symmetry | Squeezed | Stretched | Slope (cm⁻¹ per GPa) | Grüneisen parameter | Kinetic energy and motion |
| --- | --- | --- | --- | --- | --- | --- |
| 141.91 | Eu | 145.37 | 138.54 | 1.17 ± 0.02 | 2.01 | Pb 60%, Sn 30% |
| 185.28 | Eg | 189.93 | 180.73 | 1.58 ± 0.03 | 2.07 | O 62%, Si 38% |
| 187.06 | A2u | 188.04 | 185.94 | 0.36 ± 0.04 | 0.47 | Pb 54%, O 40% |
| 244.50 | Eu | 249.40 | 239.71 | 1.66 ± 0.04 | 1.65 | Sn 47%, O 32% |
| 245.42 | A2u | 247.75 | 243.03 | 0.81 ± 0.04 | 0.80 | Sn 72%, O 18% |
| 262.39 | A1g | 267.21 | 257.64 | 1.64 ± 0.04 | 1.52 | O 65%, Si 35% |
| 313.54 | Eu | 313.95 | 313.06 | 0.15 ± 0.02 | 0.12 | O 96% |
| 356.23 | A2g | 359.42 | 353.10 | 1.08 ± 0.03 | 0.74 | Si 92% |
| 364.51 | Eg | 367.56 | 361.56 | 1.03 ± 0.02 | 0.69 | O 97% |
| 367.50 | A1u | 371.34 | 363.72 | 1.31 ± 0.03 | 0.86 | Si 94% |
| 450.66 | Eu | 454.70 | 446.60 | 1.39 ± 0.05 | 0.75 | O 80%, Si 19% |
| 462.01 | Eg | 468.62 | 455.50 | 2.25 ± 0.06 | 1.18 | O 86% |
| 464.51 | A2u | 472.98 | 456.25 | 2.87 ± 0.06 | 1.50 | O 85% |
| 467.75 | A1g | 477.21 | 458.54 | 3.21 ± 0.05 | 1.66 | O 89% |
| 488.31 | A2u | 493.83 | 482.87 | 1.88 ± 0.05 | 0.94 | O 93% |
| 516.58 | A1g | 522.17 | 511.10 | 1.90 ± 0.04 | 0.89 | O 98% |
| 535.92 | Eu | 543.80 | 528.06 | 2.70 ± 0.08 | 1.22 | O 99%; stretches Si–O |
| 556.72 | Eg | 565.24 | 548.23 | 2.92 ± 0.09 | 1.27 | O 94%; stretches Si–O |
| 584.43 | Eg | 595.53 | 573.50 | 3.78 ± 0.09 | 1.57 | O 74%, Si 26%; stretches Si–O |
| 605.13 | Eu | 612.62 | 597.64 | 2.57 ± 0.08 | 1.03 | Si 91% |
| 609.73 | Eg | 617.74 | 601.72 | 2.75 ± 0.09 | 1.09 | Si 88% |
| 620.56 | Eu | 633.33 | 607.93 | 4.36 ± 0.11 | 1.71 | O 59%, Si 40%; stretches Si–O |
| 667.42 | Eg | 677.63 | 657.24 | 3.50 ± 0.10 | 1.27 | O 77%, Si 23%; stretches Si–O |
| 668.24 | Eu | 678.42 | 658.15 | 3.48 ± 0.09 | 1.26 | O 93%; stretches Si–O |
| 677.00 | A2g | 687.25 | 666.81 | 3.51 ± 0.10 | 1.26 | O 94%; stretches Si–O |
| 696.70 | A1u | 707.16 | 686.31 | 3.58 ± 0.10 | 1.25 | O 95%; stretches Si–O |
| 714.20 | A2u | 724.53 | 703.97 | 3.53 ± 0.09 | 1.20 | Si 64%, O 35%; stretches Si–O |
| 758.76 | A2g | 767.10 | 750.45 | 2.86 ± 0.08 | 0.91 | O 99%; stretches Si–O |
| 770.01 | A1u | 778.63 | 761.43 | 2.95 ± 0.08 | 0.93 | O 99%; stretches Si–O |
| 805.69 | A1g | 819.41 | 792.16 | 4.68 ± 0.11 | 1.41 | O 99% |
| 808.09 | Eg | 820.25 | 796.11 | 4.15 ± 0.10 | 1.24 | O 98%; stretches Si–O |
| 814.54 | A2u | 827.74 | 801.49 | 4.51 ± 0.11 | 1.34 | O 97% |
| 823.51 | Eu | 836.99 | 810.24 | 4.59 ± 0.11 | 1.35 | O 95%; stretches Si–O |
| 925.32 | A1g | 937.93 | 912.71 | 4.33 ± 0.13 | 1.14 | Si 52%, O 48%; stretches Si–O |

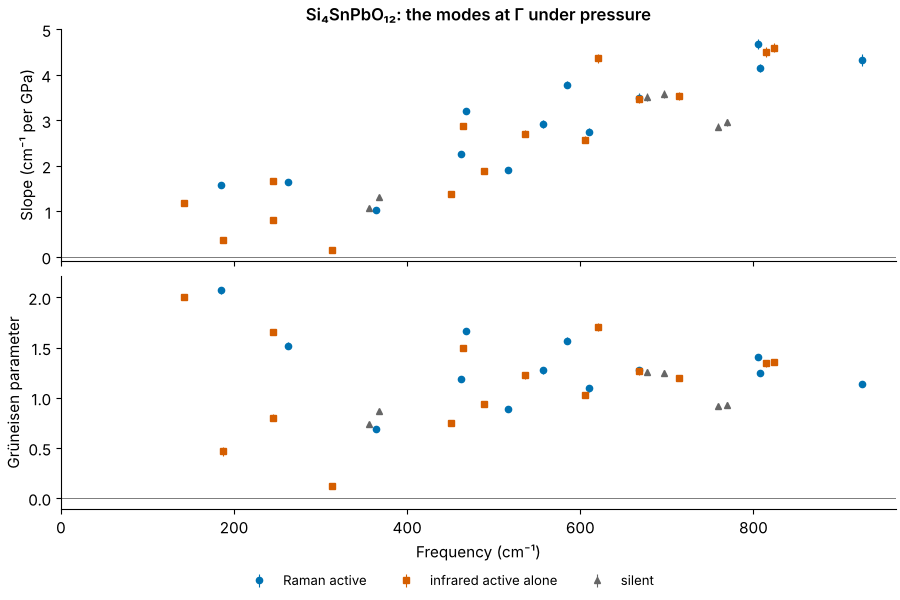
The slope with pressure (top) and the Grüneisen parameter (bottom) of each mode at Γ of polymorph F1 of Si4SnPbO12. An error bar is half the difference between the slopes from squeezing and from stretching.

The error bars are numerical, and rounded up. They leave out the functional's own error, which is usually the larger, and all effects of temperature.

```
Our DFT code, r²SCAN+rVV10, the forces in the squeezed cell: 18 atoms (P-31m at rest), 6×6×3 k-points, 500 eV, 3 s (median of 13 runs) on one NVIDIA H100 GPU
Our DFT code, r²SCAN+rVV10, the forces in the stretched cell: 18 atoms (P-31m at rest), 6×6×3 k-points, 500 eV, 3 s (median of 13 runs) on one NVIDIA H100 GPU
```
